# Phonon polaritons: Ba12Mg7Be2As6Cl24, polymorph F1

The nominal charges in Ba12Mg7Be2As6Cl24 are Ba +2, Mg +2, Be +2, As -3 and Cl -1.

The state of this polymorph that was run is F1-1.

The modes are from r²SCAN+rVV10, and the response to a field from r²SCAN, in our DFT code.

Light and a polar vibration of the same frequency mix into a phonon polariton. Its wave vector is k = 2πν√ε(ν), where ε(ν) is ε∞ plus each mode's S/(ν₀² − ν²). The strengths S follow from the Born charges and the modes, and are printed in the log of the infrared spectrum.

With ε∞ of 3.992, 4.065 and 3.380 along x, y and z, and without damping, these give the following. A dash marks a negative permittivity, at which no wave travels. Only the diagonal is used, which is approximate in a crystal of this low symmetry.

| cm⁻¹ | ε xx | ε yy | ε zz | k/2π along x, y, z's fields (cm⁻¹) |
| --- | --- | --- | --- | --- |
| 10.4 | 11.46 | 9.51 | 8.61 | 35 32 31 |
| 20.4 | 12.39 | 9.80 | 8.89 | 72 64 61 |
| 30.4 | 21.71 | 10.52 | 9.68 | 142 99 95 |
| 40.4 | 19.50 | 9.74 | 12.12 | 178 126 141 |
| 50.4 | 16.19 | 9.42 | 10.35 | 203 155 162 |
| 60.4 | 5.84 | 10.19 | 1.58 | 146 193 76 |
| 70.4 | 11.78 | 10.62 | 7.52 | 242 229 193 |
| 80.4 | 8.36 | 10.53 | 7.68 | 232 261 223 |
| 90.4 | 16.68 | 11.10 | 8.43 | 369 301 263 |
| 100.4 | -19.73 | 13.80 | -4.26 | – 373 – |
| 110.4 | -13.31 | 14.86 | -2.69 | – 426 – |
| 120.4 | 11.75 | 18.68 | 73.88 | 413 520 1035 |
| 130.4 | 12.13 | 31.58 | 12.20 | 454 733 455 |
| 140.4 | 49.99 | 41.61 | 20.07 | 993 906 629 |
| 150.4 | 0.79 | -2.10 | 14.50 | 134 – 573 |
| 160.4 | -0.91 | 0.35 | 55.58 | – 95 1196 |
| 170.4 | -0.19 | -0.74 | -17.29 | – – – |
| 180.4 | 3.87 | 3.66 | -5.15 | 355 345 – |
| 190.4 | 3.42 | 2.13 | -4.37 | 352 278 – |
| 200.4 | 3.32 | 3.18 | -4.00 | 365 357 – |
| 210.4 | -12.71 | -5.03 | -0.27 | – – – |
| 220.4 | 1.67 | 4.69 | 0.56 | 284 477 165 |
| 230.4 | 4.49 | 9.17 | 1.12 | 488 698 244 |
| 240.4 | 8.67 | 13.17 | 1.48 | 708 873 292 |
| 250.4 | 29.10 | 17.51 | 1.96 | 1351 1048 351 |
| 260.4 | 1.75 | 6.00 | 2.14 | 345 638 381 |
| 270.4 | 5.63 | 1.67 | 2.45 | 642 349 423 |
| 280.4 | 1.46 | 1.51 | 3.07 | 339 344 491 |
| 290.4 | 0.79 | 12.26 | 3.73 | 258 1017 561 |
| 300.4 | 7.52 | 0.10 | 2.78 | 824 94 501 |
| 310.4 | 0.79 | 1.51 | 3.39 | 275 382 572 |
| 320.4 | 1.63 | 2.65 | 2.93 | 409 522 548 |
| 330.4 | 0.78 | 1.58 | 3.26 | 292 416 596 |
| 340.4 | 2.05 | 2.10 | 6.56 | 487 494 872 |
| 350.4 | 2.48 | 2.24 | 0.13 | 552 525 127 |
| 360.4 | 2.38 | 2.82 | 2.40 | 556 605 558 |
| 370.4 | 2.70 | 2.65 | 2.79 | 609 603 618 |
| 380.4 | 2.85 | 2.82 | 2.00 | 642 639 538 |
| 390.4 | 2.99 | 2.97 | 2.27 | 676 672 588 |
| 400.4 | 3.11 | 3.09 | 2.42 | 706 704 622 |
| 410.4 | 3.22 | 3.19 | 2.52 | 736 733 652 |
| 420.4 | 3.31 | 3.29 | 2.60 | 765 762 678 |
| 430.4 | 3.41 | 3.38 | 2.67 | 794 791 703 |
| 440.4 | 3.50 | 3.47 | 2.72 | 824 820 727 |
| 450.4 | 3.61 | 3.56 | 2.77 | 855 850 750 |
| 460.4 | 3.71 | 3.62 | 2.82 | 886 875 773 |
| 470.4 | 3.87 | 3.74 | 2.86 | 925 910 796 |
| 480.4 | 4.11 | 3.89 | 2.90 | 974 948 819 |
| 490.4 | 4.62 | 4.14 | 2.96 | 1054 997 843 |
| 500.4 | 6.83 | 4.99 | 3.09 | 1308 1118 880 |
| 510.4 | -0.48 | 2.58 | 2.77 | – 820 849 |
| 520.4 | 2.29 | 3.76 | 2.93 | 788 1009 891 |
| 530.4 | 2.87 | 4.45 | 3.00 | 898 1119 919 |
| 540.4 | 3.35 | 7.72 | 3.19 | 989 1501 965 |
| 550.4 | 2.96 | 0.96 | 2.87 | 947 539 932 |
| 560.4 | 3.17 | 2.54 | 2.96 | 998 892 965 |
| 570.4 | 3.27 | 2.94 | 3.00 | 1031 978 988 |
| 580.4 | 3.34 | 3.14 | 3.02 | 1060 1028 1009 |
| 590.4 | 3.39 | 3.26 | 3.04 | 1087 1066 1030 |
| 600.4 | 3.43 | 3.35 | 3.06 | 1112 1099 1050 |
| 610.4 | 3.47 | 3.42 | 3.07 | 1137 1128 1070 |
| 620.4 | 3.50 | 3.47 | 3.09 | 1161 1156 1090 |
| 630.4 | 3.53 | 3.52 | 3.10 | 1185 1183 1110 |
| 640.4 | 3.56 | 3.58 | 3.11 | 1209 1213 1129 |
| 650.4 | 3.64 | 3.77 | 3.12 | 1240 1263 1149 |
| 660.4 | 3.54 | 3.45 | 3.13 | 1242 1226 1168 |
| 670.4 | 3.59 | 3.56 | 3.14 | 1269 1264 1187 |
| 680.4 | 3.61 | 3.60 | 3.15 | 1292 1290 1207 |
| 690.4 | 3.63 | 3.62 | 3.15 | 1315 1314 1226 |
| 700.4 | 3.64 | 3.65 | 3.16 | 1337 1338 1245 |
| 710.4 | 3.66 | 3.67 | 3.17 | 1358 1360 1264 |
| 720.4 | 3.67 | 3.68 | 3.17 | 1380 1383 1283 |
| 730.4 | 3.68 | 3.70 | 3.18 | 1401 1405 1303 |
| 740.4 | 3.69 | 3.71 | 3.19 | 1422 1427 1322 |
| 750.4 | 3.70 | 3.73 | 3.19 | 1444 1449 1341 |
| 760.4 | 3.71 | 3.74 | 3.20 | 1465 1470 1360 |
| 770.4 | 3.72 | 3.75 | 3.20 | 1486 1492 1379 |
| 780.4 | 3.73 | 3.76 | 3.21 | 1507 1514 1398 |
| 790.4 | 3.74 | 3.77 | 3.21 | 1528 1535 1417 |
| 800.4 | 3.74 | 3.78 | 3.22 | 1549 1556 1436 |
| 810.4 | 3.75 | 3.79 | 3.22 | 1570 1578 1455 |

Where some of the whole tensor's principal values are negative and others positive the crystal is hyperbolic, and guides light on cones. These are the ranges over which the number of negative values stays the same, leaving out those narrower than 3 cm⁻¹:

| From (cm⁻¹) | To (cm⁻¹) | Signs |
| --- | --- | --- |
| 196 | 200 | one principal value negative |
| 200 | 204 | one principal value negative |
| 244 | 251 | one principal value negative |
| 253 | 258 | one principal value negative |
| 265 | 270 | one principal value negative |
| 276 | 283 | one principal value negative |
| 291 | 300 | one principal value negative |
| 303 | 310 | one principal value negative |
| 344 | 350 | one principal value negative |
| 506 | 513 | one principal value negative |
| 544 | 549 | one principal value negative |

A flat face binds a surface polariton near where ε rises through −1, and a small sphere resonates where it rises through −2. Taking each axis as if it were isotropic, and leaving out crossings that lie within 1 cm⁻¹ of a mode with strength along that axis:

| Axis | ε = −1 (cm⁻¹) | ε = −2 (cm⁻¹) |
| --- | --- | --- |
| x | 169, 214, 246, 256, 279, 284, 290, 307, 329, 510 | 214, 246, 255, 279, 289, 306, 509 |
| y | 248, 254, 269, 279, 296, 325, 507, 548 | 248, 254, 268, 279, 295, 507, 547 |
| z | 60, 195, 348 | 199, 348 |

With a break of under 0.5 cm⁻¹ taken as none, the widest band in which ε is under −1 is 251.1–255.9 cm⁻¹ along x, 151.2–159.4 cm⁻¹ along y and 162.8–177.5 cm⁻¹ along z. Such a band can end within 1 cm⁻¹ of a mode, and so at a crossing that the table leaves out.

Along y the end at 159.4 cm⁻¹ is only a weak mode's break. With breaks of under 2 cm⁻¹ passed over, as a little damping would close them, the band goes on to 162 cm⁻¹.

Along z the end at 177.5 cm⁻¹ is only a weak mode's break. With breaks of under 2 cm⁻¹ passed over, as a little damping would close them, the band goes on to 207.2 cm⁻¹.

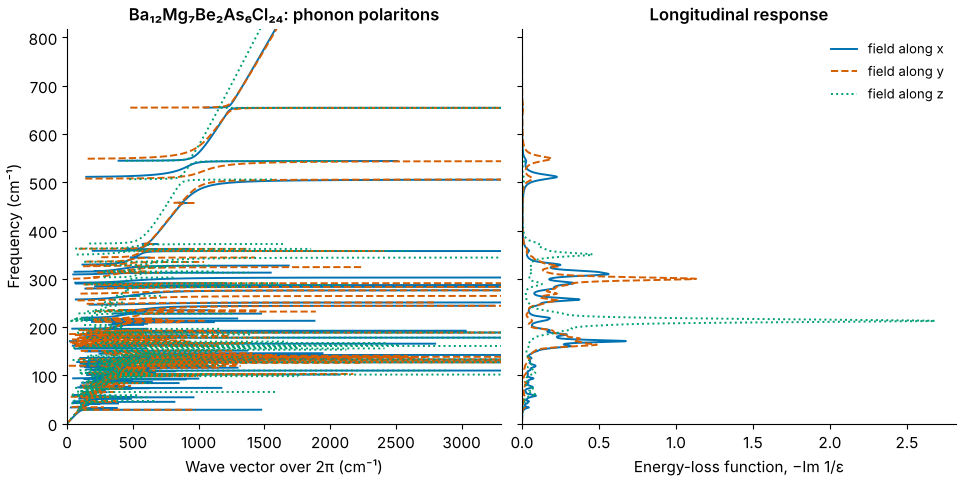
Left: the dispersion of light in polymorph F1 of Ba12Mg7Be2As6Cl24, without damping, for a field along each Cartesian axis. No wave travels where a curve is missing. Right: the energy-loss function with the assumed widths, which peaks at the longitudinal frequencies.

The widest ranges over which it is hyperbolic without a break, on a grid with steps of 0.14 cm⁻¹, are 276–300, 244–258 and 170–183 cm⁻¹.
